# The melt: density, structure, diffusion and viscosity: BaTi4Ge8, polymorph S1

BaTi4Ge8 is treated as an alloy, with no charges.

Classical molecular dynamics of the melt in a learned interatomic potential, with diffusion from mean squared displacements and viscosity from the Green–Kubo relation. A melt has no memory of a polymorph, so this holds for the composition. The box holds 208 atoms for 82 ps, so the melt cannot part into two liquids or lose a gas as a real one might, and diffusion in so small a box is somewhat too slow. The nuclei are classical, and the potential has no explicit electrons.

A box of 208 atoms was melted at 2109 K and drawn out into a cube. Copies were run at 1.05, 1.2 and 1.35 times 1670 K, from which a slab of polymorph S1 showed signs of melting beside its melt in the runs on the crystal. The melting point may lie well below that. Each settled for 12 ps and was measured for 20 ps at zero pressure, and then ran for 50 ps at its mean volume with a weak thermostat. The time step was 3 fs.

A run is left out if it swelled to over 2.5 times the volume of the crystal at rest, as when something boils off, or if its volume drifted steadily by over 6% from the first three tenths of the measured stretch to the last three. So is any run hotter than one that swelled.

| T (K) | Volume over the crystal's | Drift (%) | Kept |
| --- | --- | --- | --- |
| 1750 | 1.19 ± 0.01 | -1.0 | yes |
| 2000 | 1.21 ± 0.01 | 0.8 | yes |
| 2250 | 1.24 ± 0.01 | -0.1 | yes |

## Density and heat capacity

The enthalpy is measured from the crystal at rest, whose volume is 18.48 Å³ per atom. Errors are from five blocks, and are doubled, since a melt's blocks are correlated. The density is 1.66054 × 69.987/V, where 69.987 is the mean atomic mass.

| T set (K) | T found (K) | Enthalpy (meV/atom) | V (Å³/atom) | Density (g/cm³) |
| --- | --- | --- | --- | --- |
| 1750 | 1765 | 708.5 ± 15.9 | 21.94 ± 0.13 | 5.297 ± 0.032 |
| 2000 | 1969 | 784.7 ± 14.0 | 22.34 ± 0.14 | 5.202 ± 0.033 |
| 2250 | 2257 | 893.7 ± 16.7 | 23.00 ± 0.07 | 5.054 ± 0.016 |

A melt that is still settling, or boiling, shows a drift. These are successive tenths of each measured stretch, as the enthalpy and V.

| Tenth | 1750 K | 2000 K | 2250 K |
| --- | --- | --- | --- |
| 1 | 728.7, 22.17 | 775.6, 22.19 | 856.7, 22.91 |
| 2 | 718.9, 22.01 | 794.8, 22.32 | 864.6, 22.94 |
| 3 | 728.0, 22.31 | 783.4, 22.15 | 903.6, 23.17 |
| 4 | 677.4, 21.77 | 781.7, 22.43 | 903.0, 22.91 |
| 5 | 675.5, 21.70 | 764.9, 22.49 | 914.2, 23.19 |
| 6 | 684.6, 21.72 | 789.6, 22.54 | 889.8, 23.04 |
| 7 | 707.8, 21.91 | 769.8, 22.11 | 886.5, 22.86 |
| 8 | 731.7, 21.91 | 766.8, 22.18 | 908.6, 23.08 |
| 9 | 720.4, 21.80 | 801.9, 22.35 | 905.5, 22.86 |
| 10 | 711.7, 22.09 | 818.5, 22.64 | 904.3, 23.00 |

A straight line's slope is Σ (T − T̄) y / Σ (T − T̄)², with the temperatures found, and its error is from the points' errors or their scatter, whichever is larger. With y = ln V the expansion is 11.71/122208 = 96 ± 13 × 10⁻⁶/K, and with y the enthalpy the heat capacity is 46018/122208 = 0.3766 meV/K per atom, or 4.37 ± 0.54 k.

## Structure

g(r) is the density of one element's atoms at a distance r from another's, over their mean density. It was gathered in steps of 0.05 Å, and is printed in steps of 0.1 Å from the first that isn't empty.

At 1750 K:

| r (Å) | Ti–Ti | Ti–Ge | Ti–Ba | Ge–Ge | Ge–Ba | Ba–Ba |
| --- | --- | --- | --- | --- | --- | --- |
| 2.15 | 0 | 0.01 | 0 | 0.04 | 0 | 0 |
| 2.25 | 0.02 | 0.18 | 0 | 0.20 | 0 | 0 |
| 2.35 | 0.05 | 0.94 | 0 | 0.68 | 0 | 0 |
| 2.45 | 0.17 | 2.20 | 0 | 1.16 | 0 | 0 |
| 2.55 | 0.42 | 3.63 | 0 | 1.54 | 0 | 0 |
| 2.65 | 0.79 | 4.10 | 0 | 1.63 | 0.02 | 0 |
| 2.75 | 1.34 | 3.77 | 0.01 | 1.51 | 0.10 | 0 |
| 2.85 | 1.81 | 3.09 | 0.01 | 1.40 | 0.34 | 0 |
| 2.95 | 2.02 | 2.37 | 0.03 | 1.23 | 0.75 | 0.03 |
| 3.05 | 2.23 | 1.72 | 0.04 | 1.14 | 1.30 | 0.05 |
| 3.15 | 2.23 | 1.28 | 0.10 | 1.06 | 1.88 | 0.11 |
| 3.25 | 2.08 | 0.93 | 0.17 | 1.00 | 2.37 | 0.23 |
| 3.35 | 2.00 | 0.75 | 0.28 | 0.94 | 2.53 | 0.33 |
| 3.45 | 1.88 | 0.59 | 0.38 | 0.97 | 2.44 | 0.45 |
| 3.55 | 1.53 | 0.49 | 0.51 | 0.92 | 2.23 | 0.92 |
| 3.65 | 1.33 | 0.45 | 0.70 | 0.93 | 1.97 | 1.02 |
| 3.75 | 1.12 | 0.41 | 0.81 | 0.95 | 1.72 | 1.51 |
| 3.85 | 1.00 | 0.41 | 1.03 | 0.94 | 1.41 | 1.75 |
| 3.95 | 0.87 | 0.43 | 0.96 | 0.98 | 1.16 | 1.54 |
| 4.05 | 0.78 | 0.47 | 1.03 | 0.97 | 1.11 | 2.06 |
| 4.15 | 0.64 | 0.52 | 1.03 | 0.97 | 0.98 | 2.27 |
| 4.25 | 0.64 | 0.60 | 1.02 | 0.99 | 0.83 | 2.05 |
| 4.35 | 0.65 | 0.74 | 1.03 | 0.97 | 0.78 | 2.26 |
| 4.45 | 0.78 | 0.86 | 0.96 | 0.98 | 0.67 | 1.94 |
| 4.55 | 0.82 | 0.96 | 0.89 | 0.99 | 0.65 | 1.99 |
| 4.65 | 1.06 | 1.03 | 0.84 | 0.99 | 0.62 | 1.84 |
| 4.75 | 1.24 | 1.14 | 0.83 | 1.00 | 0.60 | 1.45 |
| 4.85 | 1.36 | 1.16 | 0.81 | 1.02 | 0.64 | 1.66 |
| 4.95 | 1.58 | 1.20 | 0.80 | 1.05 | 0.62 | 1.30 |
| 5.05 | 1.58 | 1.20 | 0.83 | 1.09 | 0.67 | 1.26 |
| 5.15 | 1.67 | 1.19 | 0.86 | 1.11 | 0.73 | 1.15 |
| 5.25 | 1.53 | 1.17 | 0.92 | 1.09 | 0.82 | 1.07 |
| 5.35 | 1.36 | 1.13 | 1.04 | 1.09 | 0.85 | 1.01 |
| 5.45 | 1.21 | 1.12 | 1.09 | 1.08 | 0.89 | 0.93 |
| 5.55 | 1.06 | 1.09 | 1.20 | 1.04 | 0.98 | 0.76 |
| 5.65 | 0.95 | 1.08 | 1.24 | 1.02 | 1.01 | 0.71 |
| 5.75 | 0.86 | 1.03 | 1.32 | 0.98 | 1.03 | 0.83 |
| 5.85 | 0.78 | 1.04 | 1.37 | 0.96 | 1.07 | 0.81 |
| 5.95 | 0.80 | 1.00 | 1.27 | 0.95 | 1.04 | 0.87 |

At 2000 K:

| r (Å) | Ti–Ti | Ti–Ge | Ti–Ba | Ge–Ge | Ge–Ba | Ba–Ba |
| --- | --- | --- | --- | --- | --- | --- |
| 2.15 | 0 | 0.03 | 0 | 0.05 | 0 | 0 |
| 2.25 | 0.01 | 0.24 | 0 | 0.29 | 0 | 0 |
| 2.35 | 0.09 | 0.99 | 0 | 0.72 | 0 | 0 |
| 2.45 | 0.19 | 2.27 | 0 | 1.20 | 0 | 0 |
| 2.55 | 0.55 | 3.50 | 0 | 1.52 | 0 | 0 |
| 2.65 | 0.91 | 3.87 | 0.01 | 1.58 | 0.02 | 0 |
| 2.75 | 1.54 | 3.60 | 0 | 1.56 | 0.11 | 0 |
| 2.85 | 1.80 | 2.92 | 0.02 | 1.32 | 0.36 | 0 |
| 2.95 | 2.00 | 2.34 | 0.03 | 1.25 | 0.84 | 0 |
| 3.05 | 2.10 | 1.70 | 0.08 | 1.15 | 1.41 | 0.02 |
| 3.15 | 2.09 | 1.31 | 0.15 | 1.02 | 1.91 | 0.11 |
| 3.25 | 2.07 | 1.00 | 0.23 | 0.98 | 2.28 | 0.22 |
| 3.35 | 1.95 | 0.80 | 0.30 | 0.94 | 2.29 | 0.55 |
| 3.45 | 1.69 | 0.66 | 0.42 | 0.93 | 2.33 | 0.57 |
| 3.55 | 1.47 | 0.55 | 0.56 | 0.96 | 2.19 | 0.94 |
| 3.65 | 1.31 | 0.50 | 0.69 | 0.92 | 1.84 | 1.08 |
| 3.75 | 1.21 | 0.46 | 0.89 | 0.95 | 1.61 | 1.05 |
| 3.85 | 1.01 | 0.47 | 0.91 | 0.94 | 1.45 | 1.63 |
| 3.95 | 0.95 | 0.46 | 0.91 | 0.99 | 1.26 | 1.85 |
| 4.05 | 0.83 | 0.52 | 0.97 | 0.97 | 1.06 | 1.95 |
| 4.15 | 0.73 | 0.58 | 1.05 | 0.96 | 0.91 | 2.01 |
| 4.25 | 0.71 | 0.65 | 0.94 | 0.99 | 0.84 | 2.13 |
| 4.35 | 0.72 | 0.75 | 0.89 | 1.01 | 0.79 | 2.08 |
| 4.45 | 0.79 | 0.86 | 0.93 | 0.96 | 0.69 | 2.16 |
| 4.55 | 0.91 | 0.95 | 0.89 | 0.98 | 0.68 | 1.94 |
| 4.65 | 1.02 | 1.05 | 0.82 | 1.02 | 0.61 | 1.83 |
| 4.75 | 1.25 | 1.10 | 0.80 | 1.02 | 0.67 | 1.76 |
| 4.85 | 1.40 | 1.15 | 0.79 | 1.02 | 0.65 | 1.51 |
| 4.95 | 1.54 | 1.16 | 0.77 | 1.07 | 0.72 | 1.63 |
| 5.05 | 1.58 | 1.18 | 0.82 | 1.09 | 0.72 | 1.35 |
| 5.15 | 1.50 | 1.17 | 0.81 | 1.06 | 0.78 | 1.40 |
| 5.25 | 1.45 | 1.14 | 0.92 | 1.08 | 0.79 | 1.14 |
| 5.35 | 1.35 | 1.13 | 0.96 | 1.09 | 0.86 | 1.18 |
| 5.45 | 1.21 | 1.12 | 1.00 | 1.06 | 0.90 | 0.93 |
| 5.55 | 1.07 | 1.09 | 1.12 | 1.01 | 0.96 | 0.97 |
| 5.65 | 1.03 | 1.07 | 1.22 | 1.00 | 1.02 | 0.77 |
| 5.75 | 0.89 | 1.03 | 1.24 | 0.99 | 1.00 | 0.83 |
| 5.85 | 0.88 | 1.02 | 1.21 | 0.97 | 1.05 | 0.68 |
| 5.95 | 0.83 | 1.00 | 1.22 | 0.94 | 1.02 | 0.82 |

At 2250 K:

| r (Å) | Ti–Ti | Ti–Ge | Ti–Ba | Ge–Ge | Ge–Ba | Ba–Ba |
| --- | --- | --- | --- | --- | --- | --- |
| 2.05 | 0 | 0 | 0 | 0.01 | 0 | 0 |
| 2.15 | 0.03 | 0.04 | 0 | 0.07 | 0 | 0 |
| 2.25 | 0.05 | 0.30 | 0 | 0.34 | 0 | 0 |
| 2.35 | 0.13 | 1.16 | 0 | 0.78 | 0 | 0 |
| 2.45 | 0.37 | 2.39 | 0 | 1.21 | 0 | 0 |
| 2.55 | 0.66 | 3.26 | 0 | 1.52 | 0 | 0 |
| 2.65 | 1.13 | 3.50 | 0 | 1.56 | 0.03 | 0 |
| 2.75 | 1.52 | 3.39 | 0.02 | 1.43 | 0.14 | 0 |
| 2.85 | 1.81 | 2.79 | 0.02 | 1.36 | 0.49 | 0.03 |
| 2.95 | 2.06 | 2.29 | 0.05 | 1.26 | 0.89 | 0 |
| 3.05 | 2.09 | 1.73 | 0.08 | 1.11 | 1.40 | 0.02 |
| 3.15 | 2.09 | 1.40 | 0.12 | 1.03 | 1.77 | 0.07 |
| 3.25 | 1.98 | 1.07 | 0.19 | 0.99 | 2.15 | 0.29 |
| 3.35 | 1.90 | 0.86 | 0.35 | 0.92 | 2.27 | 0.31 |
| 3.45 | 1.64 | 0.68 | 0.48 | 0.94 | 2.19 | 0.73 |
| 3.55 | 1.51 | 0.60 | 0.51 | 0.95 | 2.06 | 0.71 |
| 3.65 | 1.36 | 0.56 | 0.64 | 0.93 | 1.79 | 0.97 |
| 3.75 | 1.22 | 0.52 | 0.72 | 0.93 | 1.62 | 1.35 |
| 3.85 | 1.11 | 0.53 | 0.81 | 0.94 | 1.43 | 1.58 |
| 3.95 | 0.99 | 0.54 | 0.83 | 0.96 | 1.25 | 1.69 |
| 4.05 | 0.87 | 0.56 | 0.87 | 0.96 | 1.09 | 2.08 |
| 4.15 | 0.84 | 0.62 | 0.91 | 0.96 | 1.01 | 1.82 |
| 4.25 | 0.83 | 0.68 | 0.94 | 0.97 | 0.90 | 2.01 |
| 4.35 | 0.80 | 0.76 | 0.88 | 1.02 | 0.84 | 1.94 |
| 4.45 | 0.91 | 0.84 | 0.84 | 1.00 | 0.76 | 2.17 |
| 4.55 | 0.96 | 0.94 | 0.80 | 0.99 | 0.72 | 1.85 |
| 4.65 | 1.11 | 1.01 | 0.75 | 1.01 | 0.71 | 1.92 |
| 4.75 | 1.29 | 1.09 | 0.75 | 1.02 | 0.68 | 1.94 |
| 4.85 | 1.38 | 1.15 | 0.72 | 1.02 | 0.70 | 1.68 |
| 4.95 | 1.47 | 1.13 | 0.78 | 1.07 | 0.71 | 1.53 |
| 5.05 | 1.63 | 1.16 | 0.73 | 1.09 | 0.72 | 1.41 |
| 5.15 | 1.48 | 1.17 | 0.75 | 1.06 | 0.75 | 1.30 |
| 5.25 | 1.54 | 1.13 | 0.82 | 1.06 | 0.79 | 1.17 |
| 5.35 | 1.37 | 1.11 | 0.88 | 1.07 | 0.88 | 1.20 |
| 5.45 | 1.29 | 1.13 | 0.95 | 1.03 | 0.90 | 1.36 |
| 5.55 | 1.17 | 1.10 | 0.98 | 1.06 | 0.94 | 1.20 |
| 5.65 | 1.05 | 1.06 | 1.10 | 1.01 | 0.96 | 1.11 |
| 5.75 | 1.00 | 1.04 | 1.14 | 0.99 | 0.96 | 1.08 |
| 5.85 | 0.93 | 1.04 | 1.10 | 0.98 | 1.02 | 1.05 |
| 5.95 | 0.93 | 1.01 | 1.09 | 0.94 | 1.00 | 1.16 |

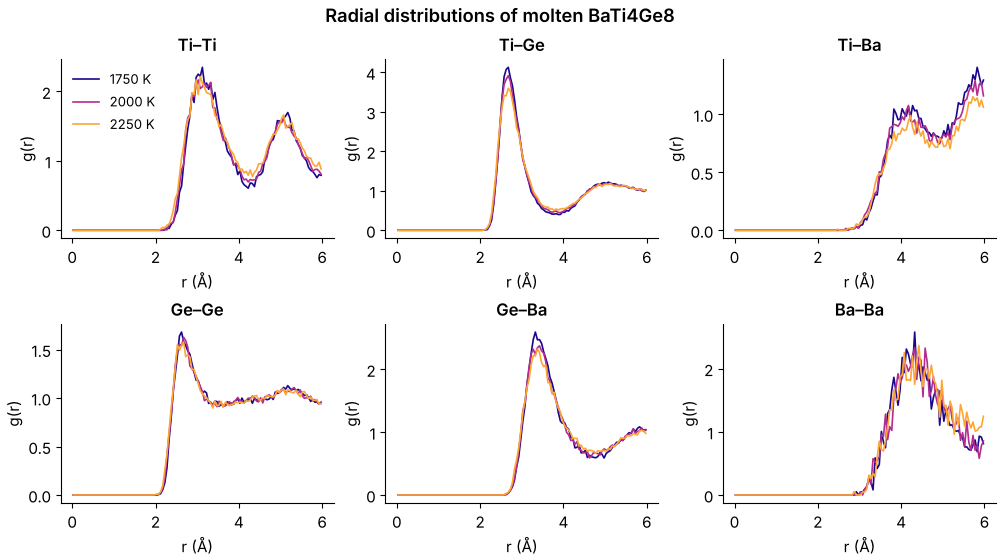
The radial distribution of each pair of elements in molten BaTi4Ge8, at 1750, 2000 and 2250 K.

The number of neighbours is the integral of 4πr²ρ g(r) out to the minimum after the first peak, on the finer steps. A peak under 0.8 doesn't count, and a pair is left out unless g(r), smoothed, then falls to under 1 and under 0.6 of the peak within the range gathered.

| T (K) | Pair | Peak (Å) | Height | Minimum (Å) | Of the second round the first | Of the first round the second |
| --- | --- | --- | --- | --- | --- | --- |
| 1750 | Ti–Ti | 3.12 | 2.3 | 4.25 | 4.80 | 4.80 |
| 2000 | Ti–Ti | 3.03 | 2.2 | 4.25 | 4.75 | 4.75 |
| 2250 | Ti–Ti | 3.08 | 2.2 | 4.35 | 5.03 | 5.03 |
| 1750 | Ti–Ge | 2.68 | 4.1 | 3.85 | 7.78 | 3.89 |
| 2000 | Ti–Ge | 2.68 | 3.9 | 3.90 | 7.79 | 3.89 |
| 2250 | Ti–Ge | 2.68 | 3.6 | 3.80 | 7.33 | 3.66 |
| 1750 | Ge–Ge | 2.62 | 1.7 | 3.60 | 4.66 | 4.66 |
| 2000 | Ge–Ge | 2.68 | 1.6 | 3.70 | 4.99 | 4.99 |
| 1750 | Ge–Ba | 3.33 | 2.6 | 4.75 | 1.55 | 12.44 |
| 2000 | Ge–Ba | 3.43 | 2.4 | 4.65 | 1.45 | 11.56 |
| 2250 | Ge–Ba | 3.38 | 2.3 | 4.80 | 1.51 | 12.09 |
| 1750 | Ba–Ba | 4.33 | 2.6 | 5.65 | 2.95 | 2.95 |

## Diffusion

The mean squared displacement of Ti, in Å²:

| Time (ps) | 1750 K | 2000 K | 2250 K |
| --- | --- | --- | --- |
| 0.1 | 0.39 | 0.45 | 0.54 |
| 0.2 | 0.64 | 0.79 | 0.98 |
| 0.3 | 0.85 | 1.08 | 1.41 |
| 0.4 | 1.05 | 1.36 | 1.80 |
| 0.7 | 1.58 | 2.12 | 2.89 |
| 1.2 | 2.37 | 3.28 | 4.61 |
| 1.9 | 3.39 | 4.84 | 6.92 |
| 3.1 | 5.05 | 7.39 | 10.86 |
| 5.0 | 7.52 | 11.55 | 17.38 |
| 7.5 | 10.68 | 17.42 | 25.89 |
| 10.0 | 14.03 | 22.79 | 34.01 |
| 12.5 | 16.95 | 27.80 | 41.87 |
| 15.0 | 20.31 | 32.25 | 50.08 |
| 17.5 | 23.38 | 37.29 | 58.36 |
| 20.0 | 26.03 | 42.27 | 66.54 |

The mean squared displacement of Ge, in Å²:

| Time (ps) | 1750 K | 2000 K | 2250 K |
| --- | --- | --- | --- |
| 0.1 | 0.38 | 0.43 | 0.51 |
| 0.2 | 0.83 | 0.98 | 1.19 |
| 0.3 | 1.18 | 1.44 | 1.82 |
| 0.4 | 1.50 | 1.86 | 2.42 |
| 0.7 | 2.37 | 3.07 | 4.13 |
| 1.2 | 3.72 | 4.95 | 6.92 |
| 1.9 | 5.54 | 7.52 | 10.78 |
| 3.1 | 8.62 | 11.83 | 17.14 |
| 5.0 | 13.74 | 18.88 | 27.27 |
| 7.5 | 20.82 | 28.43 | 40.95 |
| 10.0 | 27.88 | 37.40 | 54.53 |
| 12.5 | 35.27 | 46.31 | 68.18 |
| 15.0 | 42.34 | 56.33 | 81.91 |
| 17.5 | 48.77 | 66.28 | 94.44 |
| 20.0 | 55.61 | 76.06 | 107.23 |

The mean squared displacement of Ba, in Å²:

| Time (ps) | 1750 K | 2000 K | 2250 K |
| --- | --- | --- | --- |
| 0.1 | 0.26 | 0.29 | 0.33 |
| 0.2 | 0.68 | 0.78 | 0.90 |
| 0.3 | 0.98 | 1.15 | 1.38 |
| 0.4 | 1.21 | 1.43 | 1.80 |
| 0.7 | 1.75 | 2.18 | 2.97 |
| 1.2 | 2.53 | 3.36 | 4.73 |
| 1.9 | 3.43 | 5.02 | 7.01 |
| 3.1 | 4.96 | 7.88 | 11.04 |
| 5.0 | 7.50 | 12.19 | 17.61 |
| 7.5 | 10.85 | 17.97 | 25.86 |
| 10.0 | 14.20 | 22.03 | 33.18 |
| 12.5 | 17.29 | 25.45 | 39.58 |
| 15.0 | 20.49 | 29.16 | 46.48 |
| 17.5 | 23.65 | 31.80 | 54.41 |
| 20.0 | 26.70 | 33.53 | 61.45 |

D is a sixth of the slope between a tenth and four tenths of the run, with an error from resampling the atoms. The table has it in 10⁻⁵ cm²/s, which is a tenth of an Å²/ps.

| Element | 1750 K | 2000 K | 2250 K |
| --- | --- | --- | --- |
| Ti | 2.07 ± 0.16 | 3.36 ± 0.32 | 5.43 ± 0.40 |
| Ge | 4.65 ± 0.25 | 6.32 ± 0.39 | 8.89 ± 0.55 |
| Ba | 2.12 ± 0.50 | 2.35 ± 0.55 | 4.79 ± 0.71 |

## Viscosity

The viscosity is V/kT times the integral of a shear stress's correlation with itself. Five independent shear stresses were followed, each in two halves of the run, and the error is the standard error of those ten. The table has the integral in mPa s against its upper limit.

| Limit (ps) | 1750 K | 2000 K | 2250 K |
| --- | --- | --- | --- |
| 0.2 | 2.56 ± 0.14 | 1.81 ± 0.09 | 1.73 ± 0.08 |
| 0.4 | 3.19 ± 0.21 | 2.10 ± 0.14 | 1.99 ± 0.13 |
| 0.6 | 3.65 ± 0.22 | 2.30 ± 0.15 | 2.09 ± 0.18 |
| 0.8 | 4.04 ± 0.22 | 2.36 ± 0.19 | 2.16 ± 0.22 |
| 1.0 | 4.34 ± 0.23 | 2.24 ± 0.26 | 2.28 ± 0.28 |
| 1.2 | 4.52 ± 0.29 | 2.26 ± 0.34 | 2.26 ± 0.29 |
| 1.4 | 4.66 ± 0.38 | 2.30 ± 0.37 | 2.16 ± 0.31 |
| 1.6 | 4.69 ± 0.47 | 2.41 ± 0.37 | 2.15 ± 0.32 |
| 1.8 | 4.68 ± 0.53 | 2.55 ± 0.35 | 2.05 ± 0.35 |
| 2.0 | 4.84 ± 0.65 | 2.60 ± 0.32 | 1.97 ± 0.34 |
| 2.2 | 4.96 ± 0.75 | 2.67 ± 0.31 | 1.86 ± 0.33 |
| 2.4 | 5.14 ± 0.86 | 2.62 ± 0.32 | 1.90 ± 0.35 |
| 2.6 | 5.33 ± 0.89 | 2.51 ± 0.34 | 1.82 ± 0.35 |
| 2.8 | 5.53 ± 0.89 | 2.46 ± 0.39 | 1.64 ± 0.35 |
| 3.0 | 5.64 ± 0.88 | 2.33 ± 0.43 | 1.46 ± 0.35 |
| 3.2 | 5.77 ± 0.91 | 2.36 ± 0.47 | 1.27 ± 0.39 |
| 3.4 | 5.87 ± 1.00 | 2.41 ± 0.50 | 1.08 ± 0.41 |
| 3.6 | 6.01 ± 1.06 | 2.36 ± 0.57 | 0.94 ± 0.47 |
| 3.8 | 6.33 ± 1.03 | 2.32 ± 0.65 | 0.87 ± 0.47 |
| 4.0 | 6.62 ± 1.05 | 2.49 ± 0.71 | 0.95 ± 0.47 |

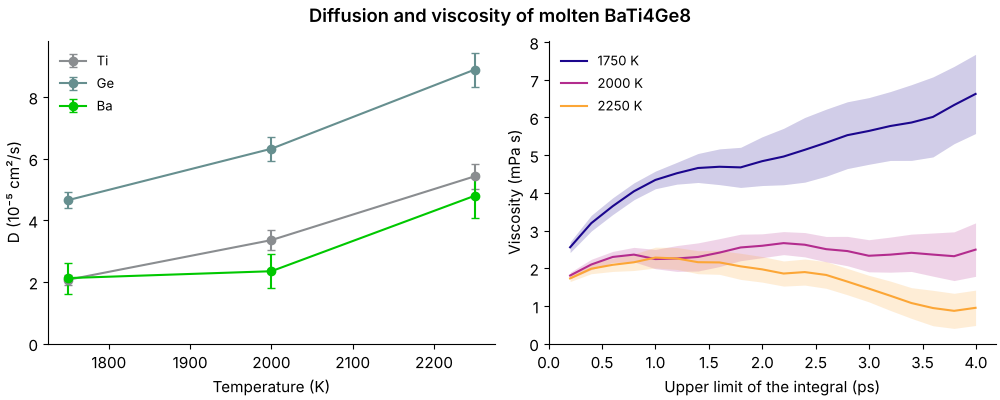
Each element's diffusion coefficient in molten BaTi4Ge8 against temperature (left), and the Green–Kubo integral of its shear stress with its standard error (right). Its noise grows with the limit, so a viscosity is read from the first stretch that rises by under 15%, if there is one, and leaves out any later drift.

Noise grows with the limit, so the value taken is the mean over the first stretch, from 0.6, 1, 1.4 or 2 ps to twice that, in which the integral rises by under 15%. Half that stretch's change is added to its error in quadrature. Failing such a stretch the last is used, and gives only a lower limit if the rise is larger than the error. At 1750 K it is 4.62 ± 0.49 mPa s, from 1 to 2 ps. At 2000 K it is 2.29 ± 0.24 mPa s, from 0.6 to 1.2 ps. At 2250 K it is 2.20 ± 0.25 mPa s, from 0.6 to 1.2 ps.
